# The statistical mechanics of K2Rb2AgHgAs6S18

The nominal charges in K2Rb2AgHgAs6S18 are K +1, Rb +1, Ag +1, Hg +1, As +5 and S -2. This works out the orderings within each of its polymorphs, which polymorph is lowest at each temperature, and whether it would split into other compounds. These energies come from a learned interatomic potential, not from DFT, and are for static structures at zero pressure. Heights are in meV per atom above the lowest state that the search found. A structure is given by its space group, its conventional cell in Å and degrees, and one atom of each site, with its Wyckoff position and fractional coordinates. Wave vectors and meshes refer to the primitive cell that was calculated, which isn't always the one printed. An atom's neighbours are those within 1.2 times the distance of its nearest, with each distance scaled by the two atoms' covalent radii, and any within the sum of those radii.

## Exchanges

The energy in eV to exchange two atoms and relax, from the cheapest to the dearest exchange tried:
In S1, in a cell of 60 atoms: K with As, 1.04 to 3.76; K with Rb, 0.00 to 0.28; K with Ag, 0.26 to 0.68; K with Hg, 0.66 to 2.53; As with Rb, 2.17 to 3.98; As with Ag, 1.01 to 3.52; As with Hg, 1.19 to 1.99; Rb with Ag, 0.18 to 1.16; Rb with Hg, 0.85 to 3.00; Ag with Hg, 0.11 to 0.92.
In S37, in a cell of 60 atoms: K with As, 0.84 to 3.35; K with Rb, 0.08 to 0.14; K with Ag, 0.05 to 0.58; K with Hg, 0.19 to 2.07; As with Rb, 2.13 to 6.09; As with Ag, 1.57 to 3.01; As with Hg, 0.43 to 2.98; Rb with Ag, 0.32 to 1.00; Rb with Hg, 0.73 to 2.40; Ag with Hg, 0.26 to 0.66.
In S62, in a cell of 60 atoms: K with As, 1.03 to 3.66; K with Rb, -0.03 to 0.15; K with Ag, -0.14 to 0.79; K with Hg, 0.18 to 1.85; As with Rb, 1.43 to 4.61; As with Ag, 1.38 to 3.41; As with Hg, 1.14 to 2.07; Rb with Ag, 0.28 to 1.22; Rb with Hg, 0.67 to 3.44; Ag with Hg, 0.19 to 0.87.
In S77, in a cell of 60 atoms: K with As, 0.98 to 3.21; K with Rb, 0.06 to 0.12; K with Ag, -0.04 to 0.51; K with Hg, 0.26 to 0.93; As with Rb, 1.42 to 4.97; As with Ag, 1.14 to 3.76; As with Hg, 0.63 to 2.67; Rb with Ag, 0.41 to 1.10; Rb with Hg, 0.00 to 2.54; Ag with Hg, 0.30 to 0.87.
In S84, in a cell of 60 atoms: K with As, 1.08 to 4.23; K with Rb, -0.02 to 0.14; K with Ag, -0.12 to 0.80; K with Hg, 0.32 to 2.02; As with Rb, 0.94 to 5.53; As with Ag, 1.16 to 3.39; As with Hg, 1.16 to 2.25; Rb with Ag, 0.00 to 1.36; Rb with Hg, 0.68 to 2.56; Ag with Hg, 0.41 to 0.86.
In S102, in a cell of 60 atoms: K with As, 0.86 to 5.67; K with Rb, -0.01 to 0.14; K with Ag, 0.15 to 0.70; K with Hg, 0.22 to 2.29; As with Rb, 1.83 to 4.23; As with Ag, 1.48 to 3.13; As with Hg, 0.41 to 2.90; Rb with Ag, 0.35 to 0.99; Rb with Hg, 0.31 to 2.37; Ag with Hg, 0.26 to 0.64.
In S105, in a cell of 60 atoms: K with As, 1.91 to 2.69; K with Rb, 0.00 to 0.12; K with Ag, 0.04 to 0.74; K with Hg, 0.02 to 1.11; As with Rb, 1.33 to 3.59; As with Ag, 0.80 to 3.81; As with Hg, 0.95 to 2.44; Rb with Ag, 0.23 to 1.06; Rb with Hg, 0.07 to 2.41; Ag with Hg, 0.01 to 0.58.
In S108, in a cell of 60 atoms: K with As, 0.87 to 3.55; K with Rb, -0.08 to 0.11; K with Ag, 0.04 to 0.80; K with Hg, 0.12 to 2.03; As with Rb, 2.03 to 6.05; As with Ag, 1.47 to 3.95; As with Hg, 0.52 to 2.98; Rb with Ag, 0.26 to 0.89; Rb with Hg, 0.37 to 2.33; Ag with Hg, 0.26 to 0.65.
In S113, in a cell of 60 atoms: K with As, 0.96 to 4.81; K with Rb, -0.01 to 0.16; K with Ag, -0.06 to 0.80; K with Hg, 0.12 to 2.03; As with Rb, 1.29 to 3.45; As with Ag, 1.54 to 3.63; As with Hg, 0.35 to 2.67; Rb with Ag, -0.02 to 0.88; Rb with Hg, 0.37 to 2.33; Ag with Hg, 0.25 to 0.64.
In S120, in a cell of 60 atoms: K with As, 1.86 to 3.96; K with Rb, -0.03 to 0.12; K with Ag, -0.03 to 0.96; K with Hg, 0.24 to 2.29; As with Rb, 1.56 to 3.88; As with Ag, 1.22 to 3.23; As with Hg, 0.37 to 3.13; Rb with Ag, 0.36 to 1.01; Rb with Hg, 0.34 to 2.37; Ag with Hg, 0.29 to 0.67.
In S127, in a cell of 60 atoms: K with As, 1.50 to 3.17; K with Rb, -0.09 to 0.14; K with Ag, -0.02 to 0.66; K with Hg, 0.16 to 2.27; As with Rb, 0.87 to 5.78; As with Ag, 1.70 to 3.65; As with Hg, 0.37 to 3.11; Rb with Ag, 0.02 to 0.89; Rb with Hg, 0.88 to 2.37; Ag with Hg, 0.29 to 0.65.
In S133, in a cell of 60 atoms: K with As, 0.83 to 3.62; K with Rb, -0.09 to 0.16; K with Ag, 0.05 to 0.72; K with Hg, 0.46 to 2.27; As with Rb, 1.37 to 4.35; As with Ag, 1.20 to 2.95; As with Hg, 0.40 to 2.92; Rb with Ag, 0.14 to 0.85; Rb with Hg, 0.27 to 2.35; Ag with Hg, 0.24 to 0.63.
In S4347, in a cell of 60 atoms: K with As, -1.13 to 1.32; K with Rb, -0.09 to 0.06; K with Ag, -1.57 to -0.16; K with Hg, -1.43 to -0.45; As with Rb, -1.02 to 1.46; As with Ag, 0.02 to 2.83; As with Hg, -1.48 to 0.09; Rb with Ag, -0.26 to 0.52; Rb with Hg, -1.74 to -0.92; Ag with Hg, -0.21 to -0.19.

## Framework F1

Framework F1 was taken from state S1. In its cell of 60 atoms, K, Rb, Ag and Hg share sites, which gives 207900 arrangements. With the shared sites taken as alike it has space group P1, and 1 symmetry operations map the cell on itself. 2492 distinct ones were relaxed. A lattice cluster expansion proposed most of them, by importance sampling, but every energy is the potential's own. In 1788 the atoms left the framework as they relaxed. Most random orderings don't keep this framework.

At 300 K, kT = 0.02585 eV. For F1, the 10 largest terms g exp(−ΔE/kT), with ΔE in eV for the cell of 60 atoms above its lowest ordering, and g the number of arrangements that an ordering stands for:
1 × exp(−0.0000/0.02585) = 1
1 × exp(−0.0029/0.02585) = 0.8925
1 × exp(−0.0251/0.02585) = 0.379
1 × exp(−0.0300/0.02585) = 0.3133
1 × exp(−0.0434/0.02585) = 0.1863
1 × exp(−0.0487/0.02585) = 0.1519
1 × exp(−0.0685/0.02585) = 0.07078
1 × exp(−0.0745/0.02585) = 0.05599
1 × exp(−0.0747/0.02585) = 0.0556
1 × exp(−0.0758/0.02585) = 0.05333
The other 2482 orderings add 0.3412.
Z = 3.5, so F = −kT ln Z = -0.0324 eV for the cell, or -0.54 meV/atom. The mean ΔE is 0.0259 eV, so S = ln Z + ⟨ΔE⟩/kT = 1.253 + 1.003 = 2.255 k for the cell, against ln 207900 = 12.245 k for a random arrangement.

At 900 K, kT = 0.07756 eV. For F1, the 10 largest terms g exp(−ΔE/kT), with ΔE in eV for the cell of 60 atoms above its lowest ordering, and g the number of arrangements that an ordering stands for:
1 × exp(−0.0000/0.07756) = 1
1 × exp(−0.0029/0.07756) = 0.9628
1 × exp(−0.0251/0.07756) = 0.7237
1 × exp(−0.0300/0.07756) = 0.6792
1 × exp(−0.0434/0.07756) = 0.5711
1 × exp(−0.0487/0.07756) = 0.5336
1 × exp(−0.0685/0.07756) = 0.4137
1 × exp(−0.0745/0.07756) = 0.3826
1 × exp(−0.0747/0.07756) = 0.3817
1 × exp(−0.0758/0.07756) = 0.3764
The other 2482 orderings add 13.62.
Z = 19.64, so F = −kT ln Z = -0.2309 eV for the cell, or -3.85 meV/atom. The mean ΔE is 0.1656 eV, so S = ln Z + ⟨ΔE⟩/kT = 2.978 + 2.135 = 5.112 k for the cell, against ln 207900 = 12.245 k for a random arrangement.

For F1 against temperature: the mean energy and the free energy of the arrangements (meV/atom above the lowest state, without vibrations), their entropy and heat capacity (k per atom), the lowest ordering's share, and the Warren–Cowley parameters of nearest shared sites (K-Rb, K-Ag, K-Hg, Rb-Ag, Rb-Hg, Ag-Hg), which are negative where unlike neighbours are commoner than by chance. Where the atoms' sizes differ much, that shell can miss the longer bonds, and since the parameters are normalised by the overall composition they can then pass their usual bounds. An ordering's symmetry copies count as arrangements here. A random arrangement's entropy is 0.204 k per atom.
100 K: E 0.0, F -0.1, S 0.015, C 0.010, lowest 55%, α 1.00 -3.39 1.00 -1.81 -0.80 1.00
200 K: E +0.2, F -0.3, S 0.026, C 0.023, lowest 40%, α 1.00 -3.54 0.92 -1.64 -0.73 1.00
300 K: E +0.4, F -0.5, S 0.038, C 0.032, lowest 29%, α 1.00 -3.53 0.76 -1.59 -0.62 1.00
450 K: E +0.9, F -1.1, S 0.052, C 0.042, lowest 18%, α 0.98 -3.34 0.52 -1.59 -0.46 1.00; 1.3% has left the framework; 1.6% rests on samples worth 5 independent ones
600 K: E +1.5, F -1.9, S 0.065, C 0.047, lowest 11%, α 0.95 -3.04 0.35 -1.59 -0.37 0.99; 3.8% has left the framework; 4.3% rests on samples worth 10 independent ones
750 K: E +2.1, F -2.8, S 0.076, C 0.049, lowest 7.4%, α 0.90 -2.73 0.23 -1.57 -0.31 0.96; 6.9% has left the framework; 7.9% rests on samples worth 18 independent ones
900 K: E +2.8, F -3.8, S 0.085, C 0.050, lowest 5.1%, α 0.83 -2.44 0.16 -1.52 -0.27 0.92; 10% has left the framework; 12% rests on samples worth 30 independent ones
1050 K: E +3.4, F -5.0, S 0.093, C 0.050, lowest 3.6%, α 0.77 -2.19 0.12 -1.46 -0.23 0.87; 12% has left the framework; 17% rests on samples worth 47 independent ones
1200 K: E +4.0, F -6.2, S 0.099, C 0.049, lowest 2.7%, α 0.71 -1.98 0.09 -1.38 -0.20 0.81; 14% has left the framework; 21% rests on samples worth 67 independent ones
1500 K: E +5.3, F -9.0, S 0.110, C 0.045, lowest 1.6%, α 0.60 -1.64 0.06 -1.25 -0.15 0.69; 17% has left the framework; 30% rests on samples worth 112 independent ones
1800 K: E +6.4, F -11.9, S 0.118, C 0.041, lowest 1.0%, α 0.52 -1.41 0.05 -1.13 -0.11 0.57; 18% has left the framework; 38% rests on samples worth 146 independent ones

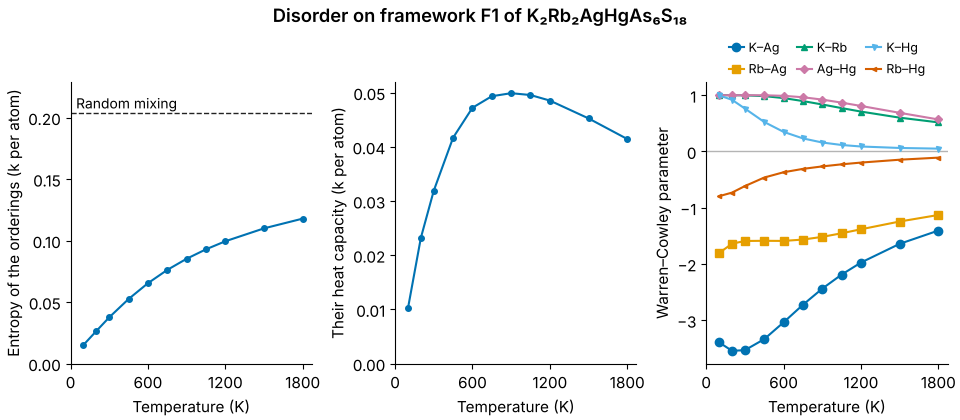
The orderings of framework F1 in equilibrium, without vibrations. Their entropy is 0.038 k per atom at 300 K and 0.085 at 900 K, against 0.204 for random mixing. A negative Warren–Cowley parameter means that unlike neighbours are commoner than by chance.

The lowest ordering of F1:
P1; a 7.059, b 14.891, c 15.399, α 92.6, β 93.4, γ 101.6
K 0.233 0.969 0.876
K 0.024 0.578 0.705
K 0.674 0.771 0.286
K 0.074 0.589 0.155
Rb 0.888 0.126 0.258
Rb 0.789 0.225 0.750
Rb 0.501 0.398 0.164
Rb 0.611 0.777 0.823
Ag 0.876 0.971 0.711
Ag 0.337 0.910 0.336
Hg 0.409 0.415 0.649
Hg 0.334 0.457 0.382
As 0.296 0.002 0.120
As 0.203 0.005 0.550
As 0.706 0.910 0.530
As 0.752 0.049 0.944
As 0.940 0.309 0.048
As 0.874 0.391 0.496
As 0.367 0.261 0.484
As 0.371 0.345 0.876
As 0.593 0.603 0.988
As 0.521 0.648 0.586
As 0.133 0.665 0.393
As 0.096 0.749 0.989
S 0.645 0.006 0.807
S 0.346 0.057 0.253
S 0.566 0.158 0.944
S 0.408 0.833 0.002
S 0.690 0.958 0.399
S 0.188 0.945 0.677
S 0.354 0.758 0.627
S 0.395 0.828 0.514
S 0.464 0.885 0.130
S 0.512 0.090 0.575
S 0.645 0.217 0.069
S 0.526 0.146 0.454
S 0.301 0.284 0.743
S 0.995 0.361 0.182
S 0.202 0.460 0.867
S 0.045 0.141 0.923
S 0.352 0.300 0.346
S 0.767 0.390 0.628
S 0.041 0.120 0.587
S 0.052 0.186 0.471
S 0.118 0.193 0.051
S 0.183 0.470 0.533
S 0.284 0.518 0.992
S 0.350 0.602 0.322
S 0.084 0.747 0.848
S 0.632 0.622 0.127
S 0.930 0.867 0.003
S 0.676 0.424 0.856
S 0.111 0.764 0.292
S 0.510 0.582 0.712
S 0.754 0.520 0.467
S 0.850 0.559 0.347
S 0.750 0.481 0.982
S 0.824 0.735 0.621
S 0.991 0.917 0.132
S 0.871 0.794 0.503
K has 6 to 8 S at 3.05–3.65 Å; Rb has 8 to 10 S at 3.19–4.11 Å (uncounted ones from 4.14); Ag has 2 or 3 S at 2.39–2.57 Å; Hg has 3 or 4 S at 2.38–2.66 Å; As has 3 S at 2.15–2.33 Å; S–S contacts of 2.06–2.08 Å.
Volume 26.33 Å³/atom. Energy 0.0 meV/atom.

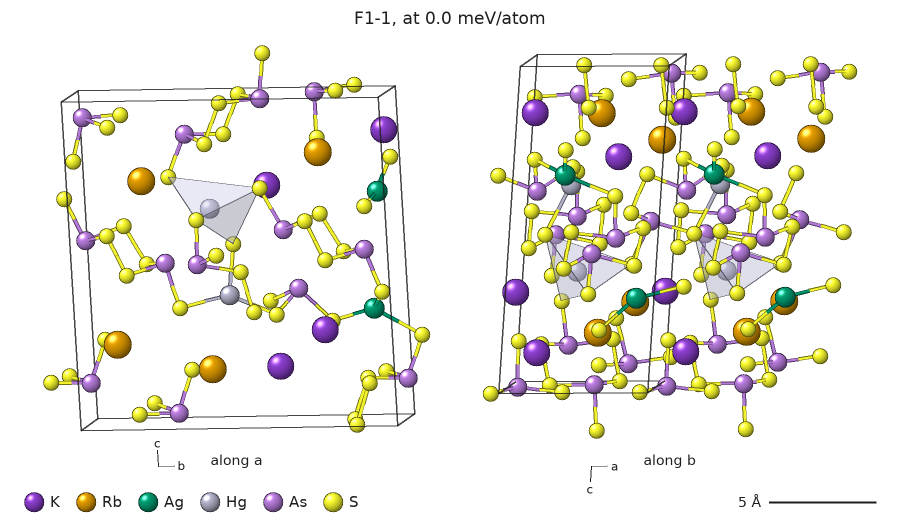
F1-1, at 0.0 meV/atom, seen along a (left) and along b (right), with its conventional cell outlined. Polyhedra are drawn round Hg where four to nine neighbours enclose it, and the bonds of K and Rb are left out.

The special quasirandom structure of F1, relaxed:
P1; a 6.881, b 15.076, c 16.006, α 86.9, β 89.3, γ 80.2
K 0.248 0.173 0.716
K 0.562 0.306 0.826
K 0.088 0.427 0.174
K 0.455 0.564 0.661
Rb 0.990 0.789 0.768
Rb 0.718 0.167 0.280
Rb 0.905 0.811 0.253
Rb 0.506 0.613 0.161
Ag 0.395 0.902 0.331
Ag 0.008 0.428 0.656
Hg 0.483 0.935 0.816
Hg 0.874 0.459 0.393
As 0.249 0.999 0.111
As 0.150 0.003 0.577
As 0.755 0.925 0.502
As 0.605 0.085 0.974
As 0.622 0.333 0.060
As 0.491 0.368 0.522
As 0.092 0.256 0.476
As 0.994 0.398 0.902
As 0.015 0.641 0.991
As 0.890 0.657 0.566
As 0.511 0.647 0.400
As 0.381 0.774 0.968
S 0.611 0.071 0.834
S 0.133 0.004 0.236
S 0.342 0.202 0.969
S 0.609 0.852 0.013
S 0.668 0.975 0.375
S 0.176 0.971 0.713
S 0.636 0.756 0.624
S 0.524 0.834 0.519
S 0.495 0.874 0.132
S 0.404 0.083 0.551
S 0.374 0.251 0.086
S 0.309 0.135 0.434
S 0.981 0.328 0.788
S 0.622 0.382 0.185
S 0.742 0.516 0.875
S 0.860 0.163 0.957
S 0.014 0.308 0.346
S 0.380 0.357 0.651
S 0.904 0.121 0.610
S 0.825 0.186 0.495
S 0.877 0.212 0.074
S 0.744 0.443 0.542
S 0.752 0.566 0.992
S 0.795 0.607 0.327
S 0.486 0.773 0.836
S 0.011 0.643 0.126
S 0.135 0.895 0.940
S 0.248 0.475 0.870
S 0.365 0.745 0.305
S 0.979 0.595 0.690
S 0.253 0.493 0.482
S 0.370 0.524 0.367
S 0.267 0.519 0.990
S 0.119 0.750 0.558
S 0.018 0.923 0.057
S 0.012 0.826 0.452
K has 6 or 7 S at 3.00–3.75 Å (uncounted ones from 3.71); Rb has 7 or 8 S at 3.16–3.78 Å; Ag has 3 or 4 S at 2.46–2.60 Å; Hg has 3 S at 2.40–2.66 Å; As has 3 S at 2.15–2.33 Å; S–S contacts of 2.06–2.08 Å.
Volume 27.23 Å³/atom. Energy +12.7 meV/atom.

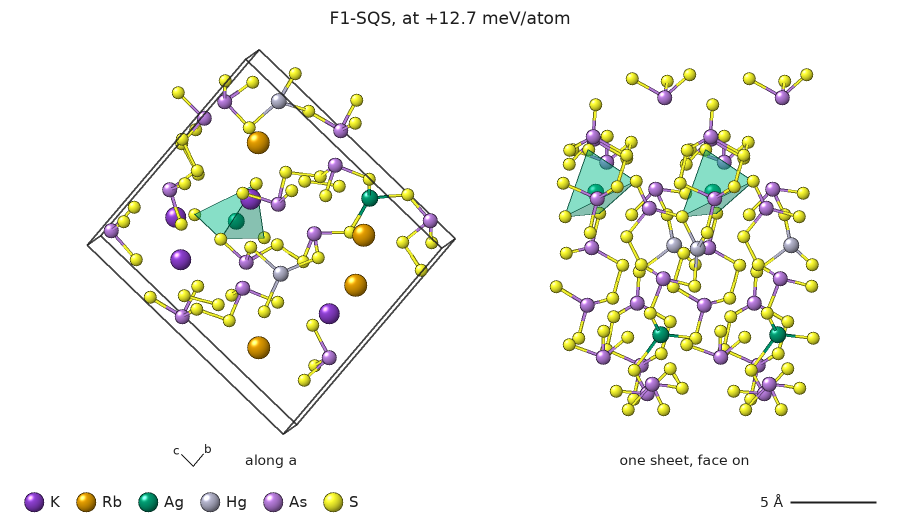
F1-SQS, at +12.7 meV/atom, seen along a (left) and as one sheet, face on (right), with its conventional cell outlined. Polyhedra are drawn round Ag where four to nine neighbours enclose it, and the bonds of K and Rb are left out.

## Competing phases

479 phases of these elements were relaxed in the same potential. They are known or predicted structures, some with an element swapped. The lowest mixture of them with the composition K2Rb2AgHgAs6S18, by shares of the atoms, with formation energies in eV per atom:
0.0667 of HgS (P3221), -0.2547
0.1333 of K3AsS4 (Pnma), -1.0530
0.2500 of As2S3 (P21/c), -0.1836
0.0833 of S (Fddd), 0.0000
0.3333 of RbAsS3 (P21), -0.6350
The mixture's formation energy is -0.4767 and that of the lowest state of K2Rb2AgHgAs6S18 is -0.4422 eV per atom, so the crystal lies 34.5 meV/atom above the mixture at 0 K, without zero-point energy. A competing phase that the list lacks would raise that height.

Other phases, with the space group that each started in, its formation energy in eV per atom and its height in meV per atom above that mixture's plane:
Rb2AgAs3S6 (P21/c) -0.591, +1
S (P2/c) 0.002, +2
S (P21) 0.003, +3
KAsS2 (Cc) -0.773, +5
AgHgAsS3 (Cc) -0.205, +5
RbAg2As3S6 (P21/c) -0.385, +6
KAsS3 (P21) -0.617, +6
Rb2AgAsS4 (P-1) -0.767, +6
RbAg2AsS4 (I222) -0.464, +7
S (P212121) 0.007, +7
Rb3AsS4 (Pnma) -1.069, +7
As2S3 (P-1) -0.176, +7
K3AsS4 (Cmc21) -1.044, +9
AgAsS2 (R-3) -0.176, +12
RbAs2S4 (P-1) -0.506, +13
AsS2 (C2) -0.139, +14
AsS2 (C2/m) -0.139, +14
AsS2 (P21) -0.139, +14
Rb2As4S7 (Pc) -0.544, +15
HgS (F-43m) -0.239, +16
HgS (P63mc) -0.238, +17
AgAsS2 (C2/c) -0.171, +17
RbAsS2 (Cc) -0.774, +20
K2As4S7 (C2/c) -0.527, +23
AgAsS2 (C2/c) -0.165, +23
RbAsS2 (P21/c) -0.766, +28
KAsS2 (P21/c) -0.748, +30
Rb2As4S7 (P-1) -0.528, +31
K2Hg6S7 (P-421m) -0.522, +36
KAsS2 (Cc) -0.742, +36
Ag3AsS4 (Pmn21) -0.130, +38
As4S5 (P21/m) -0.166, +38
RbAsS2 (P-1) -0.756, +38
RbAsS3 (Immm) -0.595, +40
RbAg2AsS3 (P-1) -0.494, +44
KS3 (P21/c) -0.619, +45
RbS3 (P-1) -0.633, +46
KAgS5 (Ibam) -0.375, +47
Rb2S5 (P212121) -0.729, +47
K4As2S5 (P21/c) -1.001, +47
As8S9 (P2/c) -0.168, +48
Ag3AsS3 (C2/c) -0.143, +49
K2S5 (P212121) -0.709, +49
RbS3 (P21/c) -0.629, +50
As2S3 (Pnma) -0.133, +51
RbAgS5 (Ibam) -0.379, +52
Ag7AsS6 (P213) -0.128, +53
KS3 (P-1) -0.611, +53
Ag3AsS3 (R3c) -0.139, +54
RbAgS4 (P212121) -0.448, +54
K2AsS3 (C2/c) -0.905, +57
K2Hg3S4 (Pbcn) -0.702, +58
Rb2Hg3S4 (Ibam) -0.715, +58
RbAsS2 (P21/c) -0.736, +58
AsS (P21/c) -0.171, +58
Ag4As2S7 (C2/c) -0.103, +59
KAsS3 (Immm) -0.564, +59
As2S5 (Fdd2) -0.069, +62
Rb2AsS3 (C2/c) -0.920, +62
AsS (C2/c) -0.166, +63
KS3 (Amm2) -0.599, +65
K2S5 (Pnma) -0.693, +66
K2Hg3S4 (Ibam) -0.693, +67
Ag2HgS2 (P21/c) -0.150, +70
HgAs2S4 (C2/m) -0.133, +71
Ag2AsS2 (Pc) -0.137, +73
Ag5AsS4 (Cmc21) -0.120, +73
Ag2AsS3 (Imm2) -0.100, +75
KS2 (I-42d) -0.809, +76
As16S17 (P1) -0.144, +79
Rb2S5 (Pnma) -0.696, +80
As4S5 (P21) -0.124, +80
AsS (Pca21) -0.147, +82
AsS (P21/c) -0.146, +84
Ag2HgS2 (C2/m) -0.135, +85
K3AsS3 (P213) -1.113, +90
KS3 (C2) -0.573, +91
RbS2 (I-42d) -0.810, +96
AgS2 (Pa-3) 0.002, +100
K2S3 (Cmc21) -0.960, +102
Rb4As2S5 (Cm) -0.968, +104
AgS2 (Pnnm) 0.007, +105
KAg5S3 (P-62c) -0.345, +114
K2S5 (P212121) -0.643, +115
Rb2S3 (Cmc21) -0.971, +116
K2S3 (Pnma) -0.941, +121
RbAg5S3 (P-62c) -0.345, +121
Ag2S (Cmc21) -0.073, +124
Ag2S (Cmcm) -0.073, +124
Ag2S (P21/c) -0.073, +124
Ag2S (Cm) -0.073, +124
RbAgS3 (C2/c) -0.478, +124
Rb3AsS3 (P213) -1.104, +125
RbAg7S4 (P4/n) -0.271, +128
RbS6 (C2/c) -0.258, +130
RbAg5S3 (P4/nbm) -0.330, +136
KAgS3 (P21/c) -0.453, +137
As4S3 (Pnma) -0.122, +140
Rb2S3 (Pnma) -0.945, +141
AgS (Pnma) -0.006, +142
AgS2 (C2/m) 0.047, +145
RbAg3S2 (C2/m) -0.454, +147
KAg3S2 (Fd-3m) -0.443, +147
KAg3S2 (C2/m) -0.441, +150
K3AsS3 (Pna21) -1.052, +151
AgHgS (C2/m) -0.116, +152
K2Ag4S3 (C2/m) -0.564, +158
K2HgS2 (I4/mmm) -0.998, +166
RbAg3S2 (P-3m1) -0.433, +167
RbAg3S2 (Fd-3m) -0.432, +168
K2HgS2 (Pbcm) -0.995, +169
AgAsS (Pnma) -0.081, +170
Ag7S4 (Pnma) -0.017, +171
Rb2Ag4S3 (C2/m) -0.564, +171
AgS (Cmcm) 0.024, +171
Rb3Ag8S6 (C2/m) -0.441, +177
AgS (P63/mmc) 0.031, +179
K3Ag8S6 (C2/m) -0.426, +182
KRbHgS2 (P4/nmm) -0.993, +184
Ag12HgS6 (R-3) -0.029, +184
KAg3S2 (P-3m1) -0.405, +185
Rb3As2S4 (C2/c) -0.822, +186
Rb3AsS3 (Pna21) -1.039, +190
K2HgS4 (C2/c) -0.640, +191
Rb2HgS2 (I4/mmm) -0.997, +191
RbAg4S3 (P4/mmm) -0.295, +193
Rb2HgS2 (Pbcm) -0.990, +199
KS (P-62m) -1.119, +208
K2HgS2 (Ibam) -0.952, +212
KS (P63/mmc) -1.108, +219
KAgS (P63/mmc) -0.759, +224
KRbS2 (P-62m) -1.118, +224
KAgS (Cmcm) -0.753, +230
KAgS (Pnma) -0.753, +231
KS (Immm) -1.095, +233
KAgS (P4/nmm) -0.746, +237
KAsS (P21/m) -0.792, +246
RbAgS (Cmcm) -0.758, +246
RbS (P-62m) -1.111, +247
RbAgS (Pnma) -0.754, +250
RbS (P63/mmc) -1.100, +258
RbS (Immm) -1.097, +261
RbS (Pbam) -1.088, +270
Ag (Fm-3m) 0.000, +295
Ag (P63/mmc) 0.001, +297
Ag8Hg (I4/mmm) -0.022, +297
Ag7Hg (Fm-3m) -0.024, +298
Ag5Hg (Cmmm) -0.033, +298
Ag4Hg (I4/m) -0.040, +298
Ag (P63/mmc) 0.004, +300
Ag3Hg (Pm-3m) -0.049, +300
Ag3Hg (I4/mmm) -0.049, +300
Ag13Hg2 (P-1) -0.023, +301
Ag3Hg (P63/mmc) -0.046, +302
Ag8Hg3 (C2/m) -0.050, +304
Ag13Hg3 (Amm2) -0.031, +304
Ag7Hg3 (C2/m) -0.050, +310
Ag5Hg2 (C2/c) -0.041, +315
Ag2Hg (Cmcm) -0.046, +321
Ag5Hg3 (Cmmm) -0.048, +327
K6HgS4 (P63mc) -1.156, +338
K3AgS2 (R-3c) -1.024, +353
Ag8As (I4/mmm) 0.042, +356
Ag2Hg (P-3m1) -0.008, +359
Ag13As2 (P-1) 0.050, +367
Rb4HgS3 (Cc) -1.040, +382
K3AgS2 (Ibam) -0.991, +386
Ag5Hg8 (I-43m) -0.037, +390
Rb6HgS4 (P63mc) -1.133, +395
Rb3AgS2 (R-3c) -1.009, +398
Ag6Hg5 (P63/mcm) 0.006, +398
Rb3AgS2 (I41/amd) -1.000, +407
Ag2Hg5 (P4/mbm) -0.031, +418
AgHg2 (I4/mcm) -0.005, +434
Rb3AgS2 (Ibam) -0.955, +452
AgHg3 (Immm) -0.001, +455
As (R-3m) 0.000, +459
K5S3 (I4/m) -1.200, +460
As (Cmce) 0.004, +463
AgHg4 (C2/m) 0.002, +469
AgAs2 (P21/c) 0.068, +472
AgHg6 (Cmcm) 0.006, +484
AgHg12 (Im-3) -0.008, +485
AgAs15 (P-1) 0.039, +488
Ag3As11 (Cm) 0.067, +490
AgHg8 (I4/mmm) 0.011, +496
Hg (P-1) 0.000, +509
Hg (I4/mmm) 0.004, +514
Hg (P6/mmm) 0.006, +516
HgAs2 (I4122) 0.042, +518
Hg (R-3m) 0.011, +520
K2S (Fm-3m) -1.245, +525
HgAs (Pbca) 0.042, +526
KAs15 (P-1) -0.069, +527
HgAs2 (P21/c) 0.051, +527
RbAs15 (P-1) -0.070, +530
HgAs4 (P21/c) 0.067, +536
HgAs2 (P-3m1) 0.063, +539
K2S (Pnma) -1.227, +543
HgAs (P-3m1) 0.061, +545
Hg2As (C2/m) 0.056, +549
KAg12 (I4/mmm) 0.076, +553
K3RbS2 (P-4m2) -1.227, +553
KRbS (Pnma) -1.234, +556
KHg18 (P1) -0.063, +559
K12Rb2S7 (P-6) -1.203, +573
KHg11 (Pm-3m) -0.115, +573
RbHg11 (Pm-3m) -0.117, +577
KHg17 (C2/m) -0.047, +581
As (Pm-3m) 0.123, +582
K2S (P63/mmc) -1.184, +586
KRbS (P4/nmm) -1.197, +594
KRb3S2 (P-4m2) -1.205, +595
RbHg13 (Fm-3c) -0.064, +603
Rb2S (Fm-3m) -1.201, +610
KHg13 (Fm-3c) -0.052, +611
K2Ag17 (R-3m) 0.072, +616
KAs5 (Pmc21) -0.208, +617
RbAs5 (Pmc21) -0.217, +618
Rb2S (Pnma) -1.191, +620
K2Hg17 (R-3m) -0.111, +624
Rb2Hg17 (R-3m) -0.116, +625
KAs5 (Pnma) -0.193, +632
Rb2Ag17 (R-3m) 0.092, +642
KHg8 (I4/mmm) -0.105, +642
K3As11 (Pbcn) -0.283, +646
KAg2As2 (I4/mmm) -0.186, +647
KHg6 (Pnma) -0.168, +648
Rb3As11 (Pbcn) -0.291, +651
RbHg6 (Pnma) -0.167, +658
Rb2S (P63/mmc) -1.151, +660
KHg7 (I4/mmm) -0.117, +660
RbHg8 (I4/mmm) -0.093, +661
KHg5 (P6/mmm) -0.170, +697
K3Hg16 (P4/nnc) -0.147, +701
RbHg7 (P-6m2) -0.082, +703
K2Hg13 (R-3m) -0.089, +706
RbAg2As (P4/nmm) -0.233, +708
RbHg5 (P6/mmm) -0.165, +712
K7Hg31 (P-6m2) -0.191, +714
K3As7 (Pbca) -0.390, +727
Rb7Hg31 (P-6m2) -0.184, +732
Rb3As7 (Pbca) -0.403, +733
Rb3As7 (P21/c) -0.401, +735
KHg4 (P4/mnc) -0.196, +742
K5Hg19 (I4/m) -0.212, +744
RbHg5 (Cmmm) -0.130, +747
K3Hg11 (Immm) -0.219, +750
KAg5 (P6/mmm) 0.063, +751
KHg4 (I4/mmm) -0.184, +754
Rb5Hg19 (I4/m) -0.214, +755
K3Hg13 (Amm2) -0.157, +755
RbHg4 (I4/mmm) -0.193, +758
K2Hg7 (P-3m1) -0.223, +764
Rb3Hg11 (Immm) -0.213, +769
KRbAg10 (Pmmm) 0.078, +771
Rb3Hg13 (Amm2) -0.143, +781
Rb2Hg7 (P-3m1) -0.218, +782
KAs2 (C2/m) -0.402, +789
KHgAs (P63/mmc) -0.417, +791
RbAg5 (P6/mmm) 0.093, +792
RbAs2 (C2/m) -0.419, +793
KAs2 (C2/m) -0.384, +806
KHgAs (P-6m2) -0.400, +808
RbHgAs (P63/mmc) -0.414, +814
K4Hg13 (C2/m) -0.197, +817
KHg3 (P63/mmc) -0.207, +839
K2RbAg3As2 (R-3m) -0.379, +850
KHg3 (I4/mmm) -0.193, +853
K3Ag3As2 (R-3m) -0.367, +854
K3Hg4As2 (C2/m) -0.352, +862
K3Hg8 (C2/m) -0.232, +862
KHg3 (Pm-3m) -0.183, +863
RbHg3 (P63/mmc) -0.197, +864
Rb3Ag3As2 (R-3m) -0.363, +881
K2Ag7 (R-3m) 0.069, +889
K2As3 (Fddd) -0.448, +889
Rb3Hg4As2 (C2/m) -0.344, +889
K2As3 (Fmmm) -0.448, +890
K2Hg5 (C2/m) -0.228, +894
RbHg3 (I4/mmm) -0.167, +895
KRbAs3 (Fmmm) -0.452, +897
Rb3Hg8 (Immm) -0.211, +900
Rb2As3 (Fmmm) -0.458, +904
RbHg3 (Pm-3m) -0.156, +905
K4Hg9 (C2/m) -0.251, +919
Rb2Hg5 (C2/m) -0.221, +919
KHg2 (Imma) -0.271, +954
K3Hg7 (Immm) -0.190, +964
KHg2 (P6/mmm) -0.253, +971
KRbHg4 (Imm2) -0.262, +973
K2RbAg9 (R-3m) 0.091, +982
RbHg2 (Imma) -0.257, +988
RbHg2 (P6/mmm) -0.233, +1012
KAg3 (R-3m) 0.149, +1034
KAs (P21/c) -0.518, +1039
KAs (P212121) -0.516, +1040
RbAg3 (R-3m) 0.146, +1046
K3Hg5 (Cmcm) -0.257, +1057
RbAs (P21/c) -0.505, +1082
RbAs (P212121) -0.505, +1083
K2AgAs (Cmcm) -0.428, +1088
K3Hg5 (Fdd2) -0.226, +1088
Rb3Hg5 (Cmcm) -0.244, +1093
K3RbAg2As2 (Pm) -0.419, +1105
KRbAgAs (P21/m) -0.414, +1117
K2Hg3 (C2/m) -0.250, +1118
K2Hg3 (Immm) -0.240, +1128
K3Ag7 (Cmmm) 0.129, +1132
KRb3Ag2As2 (Pm) -0.407, +1132
KRb2Ag7 (Cmmm) 0.125, +1140
Rb2AgAs (Cmcm) -0.404, +1142
Rb3Ag7 (Cmmm) 0.128, +1150
K5Hg7 (Pbcm) -0.247, +1156
KAg2 (P63/mmc) 0.081, +1163
Rb2Hg3 (Cmce) -0.220, +1172
K5As4 (Cm) -0.504, +1175
K5As4 (C2/m) -0.504, +1175
KAg2 (Fd-3m) 0.096, +1178
K4RbAs4 (C2/m) -0.498, +1188
K3Hg4 (Immm) -0.227, +1202
K3RbAg8 (R3m) 0.118, +1204
K2Rb3As4 (C2/m) -0.489, +1210
K4HgAs2 (R-3m) -0.508, +1213
KRb4As4 (C2/m) -0.485, +1222
K5As4 (P-1) -0.452, +1227
K4As3 (Cmcm) -0.486, +1228
Rb5As4 (C2/m) -0.484, +1229
Rb2AgHg2 (C2/m) -0.119, +1230
Rb3Hg4 (Immm) -0.217, +1238
K3AgHg3 (C2/m) -0.156, +1242
RbAg2 (I4/mcm) 0.153, +1255
K5Hg6 (Cmmm) -0.223, +1262
K2Ag2Hg (Immm) -0.018, +1264
Rb4HgAs2 (R-3m) -0.489, +1267
Rb3AgHg3 (C2/m) -0.142, +1283
Rb5Hg6 (Cmmm) -0.214, +1299
K2Ag3 (Immm) 0.098, +1337
K2Ag3 (Cmce) 0.103, +1342
KHg (P-1) -0.227, +1356
KRbAg3 (Imm2) 0.112, +1363
Rb15Hg16 (I41/a) -0.213, +1364
KHg (Cmcm) -0.212, +1370
Rb2Ag3 (Immm) 0.120, +1384
KHg (Pm-3m) -0.183, +1399
K5AgAs2 (P63/mmc) -0.412, +1399
RbHg (P-1) -0.210, +1403
K8As2S (C2/m) -0.605, +1410
K4AgHg3 (Pmm2) -0.138, +1418
RbHg (Cmcm) -0.185, +1428
K3AgHg2 (Pnma) -0.103, +1444
RbHg (Pm-3m) -0.162, +1450
Rb4AgHg3 (Pmm2) -0.128, +1458
K2AgHg (P21/m) -0.057, +1471
Rb5AgAs2 (R-3m) -0.373, +1476
Rb8As2S (C2/m) -0.558, +1501
K6Hg5 (P63/m) -0.178, +1502
K2As (R-3m) -0.418, +1505
Rb2AgHg (P21/m) -0.049, +1510
K5Hg4 (C2/m) -0.184, +1517
K6Ag7 (R-3m) 0.140, +1524
K5Ag6 (Cmmm) 0.159, +1527
K2AgHg (Fm-3m) 0.000, +1529
K3Rb2Hg4 (P21/c) -0.183, +1532
Rb6Hg5 (P63/m) -0.172, +1541
Rb5Hg4 (C2/m) -0.172, +1563
K4Hg3 (P-3) -0.169, +1567
Rb4Ag3Hg (Pmm2) 0.051, +1583
K7Hg5 (Cm) -0.154, +1607
Rb4Hg3 (P-3) -0.158, +1612
KAg (R-3m) 0.138, +1613
KRbAg2 (Cmcm) 0.140, +1630
K3Hg2 (Immm) -0.164, +1632
RbAg (R-3m) 0.140, +1646
KRb2Hg2 (P4/mbm) -0.162, +1660
Rb7Hg5 (I4mm) -0.134, +1662
K3Hg2 (P42/mnm) -0.118, +1679
Rb3Hg2 (Immm) -0.150, +1683
K5Hg3 (I4/mcm) -0.161, +1689
K3As (P63cm) -0.404, +1702
K3As (P63/mmc) -0.403, +1703
K5RbAs2 (P3m1) -0.395, +1719
K3AgHg (Pmmn) -0.027, +1727
K3As (Fm-3m) -0.368, +1738
K5Ag4 (C2/m) 0.138, +1744
K2RbAs (Fm-3m) -0.374, +1747
K5AgHg2 (I4/mcm) -0.068, +1756
K2RbAs (P63/mmc) -0.364, +1757
KRb2As (P63/mmc) -0.379, +1758
Rb5As2 (Ibam) -0.313, +1758

## The polymorphs against temperature

A polymorph is one ordered structure, or one framework with all its orderings, and states of nearly the same structure count as one. Its free energy is its static energy, with the free energy of its own orderings if it has any, plus harmonic vibrations, which for a framework are interpolated between those of up to three orderings. The symmetry copies of a framework's lowest ordering don't count as entropy in it, though some may remain where its symmetry wasn't found. Polymorphs don't mix: at each temperature the crystal takes the one of lowest free energy. The harmonic estimate flatters floppy frameworks, above all when hot, and knows nothing of melting. Orderings are worked out for only a few frameworks at most, so any other polymorph has no entropy of mixing, and its free energy is an upper bound.

The polymorphs in order of free energy at 300 K, with the space group (at a tolerance of its own, so it can differ from the other tables') and the volume in Å³/atom of the lowest state, and the energy in meV per atom above the products: static, and then the free energy at 100, 300, 600 and 900 K:
F1, P1, 26.33: +34.5; +33.1, +30.1, +26.5, +31.7 (orderings of one framework)
S5, P1, 25.99: +35.3; +34.0, +31.8, +30.1, +38.0
S37, P1, 26.31: +37.0; +35.3, +32.3, +29.6, +36.4
S62, P1, 26.33: +37.6; +35.8, +32.4, +29.1, +35.4
S47, P1, 26.20: +37.2; +35.6, +32.9, +30.2, +36.7
S105, P1, 26.32: +38.2; +36.4, +33.0, +29.8, +36.1
S164, P1, 26.27: +38.9; +36.9, +33.1, +29.3, +35.0
S77, P1, 26.34: +37.8; +36.3, +33.6, +31.3, +38.5
S181, P1, 26.43: +39.0; +37.1, +33.6, +30.1, +36.1 (its lowest state is S174)
S84, P1, 26.27: +37.9; +36.4, +33.7, +31.3, +38.5
S137, P1, 26.83: +38.6; +37.0, +33.8, +30.9, +37.5
S177, P1, 26.62: +39.1; +37.4, +34.3, +31.5, +38.2
S134, P1, 26.19: +38.6; +37.2, +34.6, +32.5, +40.0
S260, P1, 26.32: +40.4; +38.5, +35.1, +31.6, +37.8

Would K2Rb2AgHgAs6S18 split into other compounds? At each temperature in K, its lowest polymorph, that polymorph's free energy in meV per atom above the products', so that it splits where this is positive, and the reaction:

The products are the lowest mixture of the competing phases at each temperature, as ordered harmonic solids or ideal gases at 1 bar. There are no liquids, so a temperature at which a gas appears is rough. They form no solid solutions, which flatters a hot crystal. Nothing here says how fast it would split. Among the products at 0 K, RbAsS3 came from a known structure with an element swapped.

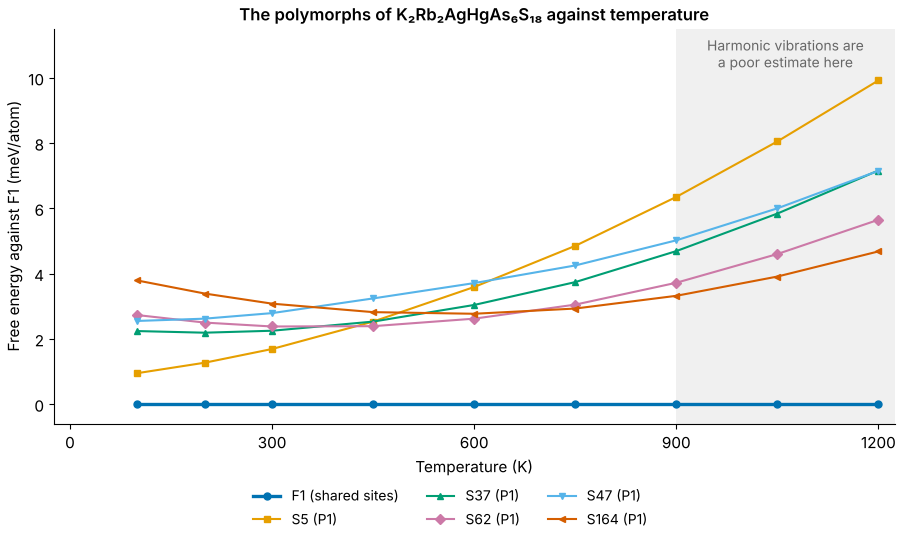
The free energies of the 6 polymorphs that come nearest to the lowest at some temperature up to 900 K, each with harmonic vibrations and any orderings of its own. The lowest is F1 from 100 to 900 K. The next is S5 at 300 K, 1.7 meV/atom higher, and S164 at 900 K, 3.3 meV/atom higher.

